# The orderings of CaSm5Po4P3 on framework F3

The nominal charges in CaSm5Po4P3 are Ca +2, Sm +3, Po -2 and P -3. This lists ways in which its elements can be arranged on one framework, each relaxed, atoms and cell together. These energies come from the open learned potential PET-MAD (pet-mad-s v1.6.0), an open potential that learned r²SCAN, not from DFT, and are for static structures at zero pressure.

Framework F3 was taken from state S12. In its cell of 52 atoms, P and Po share sites and Ca and Sm share sites, which gives 323261568630 arrangements. With the shared sites taken as alike it has space group P1, and 1 symmetry operations map the cell on itself. 471 distinct ones were relaxed. A lattice cluster expansion proposed most of them, by importance sampling, but every energy is the potential's own. In 60 the atoms left the framework as they relaxed.

The mean cell, in Å and degrees: a 7.317, b 8.266, c 25.075, α 99.9, β 98.4, γ 89.9
Every site is shared.
The shared sites:
1 0.147 0.173 0.357
2 0.976 0.815 0.640
3 0.562 0.744 0.499
4 0.257 0.355 0.223
5 0.707 0.031 0.054
6 0.888 0.141 0.784
7 0.113 0.972 0.933
8 0.358 0.457 0.425
9 0.989 0.765 0.019
10 0.397 0.266 0.021
11 0.768 0.530 0.570
12 0.445 0.136 0.285
13 0.758 0.922 0.849
14 0.657 0.925 0.357
15 0.470 0.080 0.642
16 0.064 0.998 0.500
17 0.732 0.098 0.211
18 0.229 0.044 0.090
19 0.383 0.887 0.786
20 0.614 0.205 0.922
21 0.860 0.206 0.429
22 0.518 0.806 0.125
23 0.180 0.097 0.714
24 0.275 0.795 0.572
25 0.954 0.884 0.280
26 0.240 0.173 0.857
27 0.148 0.672 0.357
28 0.974 0.318 0.642
29 0.564 0.246 0.498
30 0.257 0.856 0.224
31 0.708 0.519 0.055
32 0.900 0.633 0.786
33 0.123 0.464 0.936
34 0.354 0.961 0.428
35 0.986 0.260 0.019
36 0.679 0.362 0.715
37 0.766 0.032 0.571
38 0.448 0.638 0.286
39 0.760 0.426 0.856
40 0.664 0.423 0.358
41 0.470 0.568 0.640
42 0.067 0.498 0.500
43 0.732 0.598 0.212
44 0.229 0.540 0.091
45 0.382 0.391 0.786
46 0.628 0.714 0.921
47 0.861 0.714 0.429
48 0.523 0.318 0.129
49 0.185 0.608 0.714
50 0.271 0.280 0.569
51 0.950 0.386 0.280
52 0.254 0.686 0.862

Each line gives the elements on the shared sites in that order, the space group before relaxing if it isn't P1, the number of arrangements that symmetry makes the same as this one, the relaxed volume in Å³/atom, and the energy in meV per atom above the lowest state of CaSm5Po4P3 that the search found. These are the 100 lowest of the 471, in no order.

P P P Po Po P Po Ca Sm Sm Sm Sm Sm P Po P Po Po Po Po Ca Sm Sm Sm Sm Sm Po P P Po Po P Po Ca Sm Sm Sm Sm Sm P Po P Po Po P Po Ca Sm Sm Sm Sm Sm, ×1, 27.87, +21.5
P Po P Po Po P Po Ca Sm Sm Sm Sm Sm P Po Po Po Po P Po Ca Sm Sm Sm Sm Sm P Po P P Po P Po Ca Sm Sm Sm Sm Sm P Po P Po Po P Po Ca Sm Sm Sm Sm Sm, ×1, 27.84, +19.9
P Po P Po Po P Po Ca Sm Sm Sm Ca Sm P Po P Po Po P Po Sm Sm Sm Sm Sm Sm P Po P Po Po P Po Ca Sm Sm Sm Sm Sm P Po P Po Po P Po Ca Sm Sm Sm Sm Sm, ×1, 27.70, +18.6
P P P Po Po Po Po Ca Sm Sm Sm Sm Sm P P P Po Po P Po Ca Sm Sm Sm Sm Sm P Po Po Po Po P Po Ca Sm Sm Sm Sm Sm P Po P Po Po P Po Ca Sm Sm Sm Sm Sm, ×1, 27.92, +26.0
P Po P P Po P Po Ca Sm Sm Sm Sm Sm P Po P Po Po Po Po Ca Sm Sm Sm Sm Sm P Po P Po Po P Po Ca Sm Sm Sm Sm Sm P Po P Po Po P Po Ca Sm Sm Sm Sm Sm, ×1, 27.90, +27.3
Po Po P P Po P Po Ca Sm Sm Sm Sm Sm P Po P Po Po P Po Ca Sm Sm Sm Sm Sm P Po P Po Po P Po Ca Sm Ca Sm Sm Sm P Po P Po Po P Po Sm Sm Sm Sm Sm Sm, ×1, 27.77, +31.4
P P P Po Po P Po Ca Sm Sm Sm Sm Sm P Po P Po Po Po Po Ca Sm Sm Sm Sm Sm P Po P Po Po P Po Ca Sm Sm Sm Sm Sm Po P P Po Po P Po Ca Sm Sm Sm Sm Sm, ×1, 27.99, +28.7
P Po P Po Po P Po Ca Sm Sm Sm Sm Sm P P P Po Po Po Po Ca Sm Sm Sm Sm Sm P Po P Po Po P Po Ca Sm Sm Sm Sm Sm P Po P Po Po P Po Ca Sm Sm Sm Sm Sm, ×1, 27.90, +23.8
P P P Po Po Po Po Ca Sm Sm Sm Sm Sm P Po P Po Po P Po Ca Sm Sm Sm Sm Sm P Po P Po Po P Po Ca Sm Sm Sm Sm Sm P Po P Po Po P Po Ca Sm Sm Sm Sm Sm, ×1, 27.90, +25.0
Po Po P Po Po P Po Ca Sm Sm Ca Sm Sm P Po P Po Po P Po Sm Sm Sm Sm Sm Sm P Po P P Po P Po Ca Sm Sm Sm Sm Sm P Po P Po Po P Po Ca Sm Sm Sm Sm Sm, ×1, 27.78, +25.5
Po Po P Po Po P Po Ca Sm Sm Sm Sm Sm P P P Po Po P Po Ca Sm Sm Sm Sm Sm P Po P Po Po P Po Ca Sm Sm Sm Sm Sm Po P P Po Po P Po Ca Sm Sm Sm Sm Sm, ×1, 27.83, +28.0
P Po P Po Po P Po Ca Sm Sm Sm Ca Sm P P Po Po Po P Po Sm Sm Sm Sm Sm Sm P Po P Po Po P Po Ca Sm Sm Sm Sm Sm P Po P Po Po P Po Ca Sm Sm Sm Sm Sm, ×1, 27.75, +22.3
Po Po P Po Po P P Ca Sm Sm Sm Sm Sm P Po P Po Po P Po Ca Sm Sm Sm Sm Sm P Po P Po Po P Po Ca Sm Sm Sm Sm Sm P Po P Po Po P Po Ca Sm Sm Sm Sm Sm, ×1, 27.73, +19.1
P P P Po Po P Po Ca Sm Sm Sm Sm Sm P Po P Po Po P Po Ca Sm Sm Sm Sm Sm P Po P Po Po P Po Ca Sm Sm Sm Sm Sm Po Po P Po Po P Po Ca Sm Sm Sm Sm Sm, ×1, 27.89, +15.0
P Po P Po Po P Po Ca Sm Sm Sm Sm Sm P P P Po Po P Po Ca Sm Sm Sm Sm Sm P Po P Po Po Po Po Ca Sm Sm Sm Sm Sm P Po P Po Po P Po Ca Sm Sm Sm Sm Sm, ×1, 27.92, +25.4
P P P Po Po P Po Ca Sm Sm Sm Sm Sm P Po P Po Po P Po Ca Sm Sm Sm Sm Sm P Po P Po Po Po Po Ca Sm Sm Sm Sm Sm Po P P Po Po P Po Ca Sm Sm Sm Sm Sm, ×1, 27.98, +26.1
P Po P P Po P Po Ca Sm Sm Sm Sm Sm Po Po P Po Po P Po Ca Sm Sm Sm Sm Sm P P P Po Po P Po Ca Sm Sm Sm Sm Sm P Po Po Po Po P Po Ca Sm Sm Sm Sm Sm, ×1, 27.94, +28.3
P Po P Po Po P Po Ca Sm Sm Sm Sm Sm P P P Po Po P Po Sm Sm Ca Sm Sm Sm Po Po P Po Po P Po Ca Sm Sm Sm Sm Sm P Po P Po Po P Po Ca Sm Sm Sm Sm Sm, ×1, 27.80, +29.2
Po P P Po Po P Po Ca Sm Sm Sm Sm Sm P Po P Po Po P Po Ca Sm Sm Sm Sm Sm P Po P Po Po Po Po Ca Sm Sm Sm Sm Sm P P P Po Po P Po Ca Sm Sm Sm Sm Sm, ×1, 27.89, +23.2
P Po P P Po P Po Ca Sm Sm Sm Sm Sm P Po P Po Po P Po Ca Sm Sm Sm Sm Sm P Po P Po Po Po Po Ca Sm Sm Sm Sm Sm P Po P Po Po P Po Ca Sm Sm Sm Sm Sm, ×1, 27.91, +30.4
P Po P Po Po P Po Ca Sm Sm Sm Sm Sm P Po P Po Po P Po Ca Sm Sm Sm Sm Sm P Po P Po Po Po Po Ca Sm Sm Sm Sm Sm P P P Po Po P Po Ca Sm Sm Sm Sm Sm, ×1, 27.85, +21.8
Po Po P Po Po P Po Ca Sm Sm Sm Sm Sm P Po P Po Po P Po Sm Sm Sm Sm Sm Sm P Po P Po Po P Po Ca Sm Sm Sm Sm Sm P P P Po Po P Po Ca Sm Sm Ca Sm Sm, ×1, 27.77, +24.0
P Po P Po Po P Po Ca Sm Sm Sm Sm Sm P Po P Po Po P Po Ca Sm Sm Sm Sm Sm P Po P Po Po P Po Ca Sm Sm Sm Sm Sm P Po P Po Po P Po Ca Sm Sm Sm Sm Sm, ×1, 27.78, +6.9
P Po Po P Po P Po Ca Sm Sm Sm Sm Sm P Po P Po Po P Po Ca Sm Sm Sm Sm Sm P Po P Po Po P Po Ca Sm Sm Sm Sm Sm P Po P Po Po P Po Ca Sm Sm Sm Sm Sm, ×1, 27.84, +20.3
P Po P Po Po P Po Ca Sm Sm Sm Sm Sm P Po P Po Po Po Po Ca Sm Sm Sm Sm Sm P Po P Po Po P Po Ca Sm Sm Sm Sm Sm P P P Po Po P Po Ca Sm Sm Sm Sm Sm, ×1, 27.87, +21.5
P Po P Po Po P Po Ca Sm Sm Sm Sm Sm P Po P Po Po Po Po Ca Sm Sm Sm Sm Sm P Po P P Po P Po Ca Sm Sm Sm Sm Sm P Po P Po Po P Po Ca Sm Sm Sm Sm Sm, ×1, 27.90, +27.9
P P P Po Po P Po Ca Sm Sm Sm Sm Sm P P P Po Po Po Po Ca Sm Sm Sm Sm Sm P Po P Po Po P Po Ca Sm Sm Sm Sm Sm Po Po P Po Po P Po Ca Sm Sm Sm Sm Sm, ×1, 28.01, +30.0
P Po P Po Po P P Ca Sm Sm Sm Sm Sm P Po P Po Po P Po Ca Sm Sm Sm Sm Sm P Po P Po Po P Po Ca Sm Sm Sm Sm Sm P Po Po Po Po P Po Ca Sm Sm Sm Sm Sm, ×1, 27.82, +22.5
P Po P Po Po P Po Ca Sm Sm Sm Sm Sm P P P Po Po Po Po Ca Sm Sm Sm Sm Sm P Po P Po Po P P Ca Sm Sm Sm Sm Sm P Po Po Po Po P Po Ca Sm Sm Sm Sm Sm, ×1, 27.93, +28.8
P Po P Po Po P Po Ca Sm Sm Sm Sm Sm P P Po Po Po P Po Ca Sm Sm Sm Sm Sm P Po P Po Po P Po Ca Sm Sm Sm Sm Sm P Po P Po Po P Po Ca Sm Sm Sm Sm Sm, ×1, 27.81, +13.3
P Po P Po Po Po Po Ca Sm Sm Sm Sm Sm P Po P Po Po P Po Ca Sm Sm Sm Sm Sm P Po P Po Po P P Ca Sm Sm Sm Sm Sm P Po P Po Po P Po Ca Sm Sm Sm Sm Sm, ×1, 27.88, +27.0
Po Po P Po Po P Po Ca Sm Sm Sm Sm Sm P Po P Po Po P Po Sm Sm Sm Sm Sm Sm P P P Po Po P Po Ca Sm Ca Sm Sm Sm P Po P Po Po P Po Ca Sm Sm Sm Sm Sm, ×1, 27.69, +26.7
P Po P Po Po P Po Sm Sm Sm Sm Sm Ca P Po P Po Po P Po Ca Sm Sm Sm Sm Sm P Po P Po Po P Po Ca Sm Sm Sm Sm Sm P Po P Po Po P Po Ca Sm Sm Sm Sm Sm, ×1, 27.82, +24.7
P Po P Po Po P Po Ca Sm Sm Sm Sm Sm P Po P Po P P Po Ca Sm Sm Sm Sm Sm P Po P Po Po P Po Ca Sm Sm Sm Sm Sm P Po Po Po Po P Po Ca Sm Sm Sm Sm Sm, ×1, 27.89, +22.9
P Po P P Po P Po Ca Sm Sm Sm Sm Sm P Po P Po Po P Po Ca Sm Sm Sm Sm Sm P Po Po Po Po P Po Ca Sm Sm Sm Sm Sm P Po P Po Po P Po Ca Sm Sm Sm Sm Sm, ×1, 27.90, +21.3
P Po P P Po P Po Ca Sm Sm Sm Sm Sm P Po Po Po Po P Po Ca Sm Sm Sm Sm Sm P Po P Po Po P Po Ca Sm Sm Sm Sm Sm P Po P Po Po P Po Ca Sm Sm Sm Sm Sm, ×1, 27.88, +19.4
P Po P Po Po P Po Ca Sm Sm Sm Sm Sm P Po P Po Po P Po Ca Sm Sm Sm Sm Ca P Po P Po Po P Po Sm Sm Sm Sm Sm Sm P Po P Po Po P Po Ca Sm Sm Sm Sm Sm, ×1, 27.72, +26.4
P Po P Po Po P Po Ca Sm Sm Sm Sm Sm Po Po P Po Po P Po Ca Sm Sm Sm Sm Sm P Po P P Po P Po Ca Sm Sm Sm Sm Sm Po P P Po Po P Po Ca Sm Sm Sm Sm Sm, ×1, 27.98, +19.5
P Po P Po Po P Po Ca Sm Sm Sm Sm Sm P Po Po Po Po P Po Ca Sm Sm Sm Sm Sm P P P Po Po P Po Ca Sm Sm Sm Sm Sm P Po P Po Po P Po Ca Sm Sm Sm Sm Sm, ×1, 27.74, +17.5
P Po P Po Po P Po Ca Sm Sm Sm Sm Sm P Po P Po Po P Po Ca Sm Sm Sm Sm Sm P P Po Po Po P Po Ca Sm Sm Sm Sm Sm P Po P Po Po P Po Ca Sm Sm Sm Sm Sm, ×1, 27.78, +14.2
Po P P Po Po P Po Ca Sm Sm Sm Sm Sm P Po P Po Po Po Po Ca Sm Sm Sm Sm Sm P P P Po Po P Po Ca Sm Sm Sm Sm Sm P Po P Po Po P Po Ca Sm Sm Sm Sm Sm, ×1, 27.86, +21.8
P Po P Po Po P Po Ca Sm Sm Sm Ca Sm P Po P Po Po P Po Ca Sm Sm Sm Sm Sm P Po P Po Po P Po Ca Sm Sm Sm Sm Sm P Po P Po Po P Po Sm Sm Sm Sm Sm Sm, ×1, 27.73, +18.9
P P P Po Po P Po Ca Sm Sm Sm Sm Sm P Po P Po Po Po Po Ca Sm Sm Sm Sm Sm P P P Po Po P Po Ca Sm Sm Sm Sm Sm Po Po P Po Po P Po Ca Sm Sm Sm Sm Sm, ×1, 27.99, +26.1
P P P Po Po P Po Ca Sm Sm Sm Sm Sm P Po P Po Po P Po Ca Sm Sm Sm Sm Sm Po Po P Po Po P Po Ca Sm Sm Sm Sm Sm P Po P Po Po P Po Ca Sm Sm Sm Sm Sm, ×1, 27.79, +11.4
P P P Po Po P Po Ca Sm Sm Sm Sm Sm P Po P Po Po P Po Ca Sm Sm Sm Sm Sm P Po P Po Po Po Po Ca Sm Sm Sm Sm Sm Po Po P Po Po P P Ca Sm Sm Sm Sm Sm, ×1, 28.02, +29.0
Po Po P Po Po P Po Ca Sm Sm Sm Ca Sm P Po P Po Po P Po Ca Sm Sm Sm Sm Sm P Po P Po Po P P Ca Sm Sm Sm Sm Sm P Po P Po Po P Po Sm Sm Sm Sm Sm Sm, ×1, 27.79, +32.3
P Po P Po Po P Po Ca Sm Sm Sm Sm Sm P Po P Po Po P Po Ca Sm Sm Sm Sm Sm P P P Po Po Po Po Ca Sm Sm Sm Sm Sm P Po P Po Po P Po Ca Sm Sm Sm Sm Sm, ×1, 27.88, +24.9
P Po P Po Po P Po Ca Sm Sm Sm Sm Sm P Po P Po Po P Po Ca Sm Sm Sm Sm Sm P Po P Po Po Po Po Ca Sm Sm Sm Sm Sm P Po P Po Po P P Ca Sm Sm Sm Sm Sm, ×1, 28.00, +21.9
P Po P Po Po P Po Sm Sm Sm Sm Sm Sm P Po P Po Po P Po Ca Sm Sm Sm Sm Sm P Po P Po Po P Po Ca Sm Sm Sm Sm Ca P Po P Po Po P Po Ca Sm Sm Sm Sm Sm, ×1, 27.70, +29.1
P Po P Po Po P Po Ca Sm Sm Sm Sm Sm P Po P Po Po Po Po Ca Sm Sm Sm Sm Sm P Po P Po Po P Po Ca Sm Sm Sm Sm Sm P Po P Po Po P P Ca Sm Sm Sm Sm Sm, ×1, 28.03, +22.4
P Po P Po Po P Po Ca Sm Sm Sm Sm Sm P Po P Po Po Po Po Ca Sm Sm Sm Sm Sm P P P Po Po P Po Ca Sm Sm Sm Sm Sm P Po P Po Po P Po Ca Sm Sm Sm Sm Sm, ×1, 27.87, +19.6
P P P Po Po P Po Ca Sm Sm Sm Sm Sm Po Po P Po Po P Po Ca Sm Sm Sm Sm Sm P Po P Po Po P Po Ca Sm Sm Sm Sm Sm P Po P Po Po P Po Ca Sm Sm Sm Sm Sm, ×1, 27.90, +14.6
P Po P Po Po P Po Ca Sm Sm Sm Sm Sm P Po P Po Po P Po Ca Sm Sm Sm Sm Sm P Po P Po Po P Po Ca Sm Sm Sm Sm Sm Po Po P P Po P Po Ca Sm Sm Sm Sm Sm, ×1, 27.86, +22.0
Po P P Po Po P Po Ca Sm Sm Sm Sm Sm P Po Po Po Po P Po Ca Sm Sm Sm Sm Sm P P P Po Po P Po Ca Sm Sm Sm Sm Sm P Po P Po Po P Po Ca Sm Sm Sm Sm Sm, ×1, 27.75, +23.7
P Po P Po Po P Po Ca Sm Sm Sm Sm Sm P Po P Po Po P Po Ca Sm Sm Sm Sm Sm P P Po Po Po P Po Ca Sm Sm Sm Sm Sm Po P P Po Po P Po Ca Sm Sm Sm Sm Sm, ×1, 27.84, +22.8
P Po P Po Po P Po Ca Sm Sm Sm Sm Sm P Po P Po Po P Po Ca Sm Sm Sm Ca Sm P Po P Po Po P Po Sm Sm Sm Sm Sm Sm P Po P Po Po P Po Ca Sm Sm Sm Sm Sm, ×1, 27.73, +17.2
P Po P Po Po P Po Ca Sm Sm Ca Sm Sm P Po P Po Po P Po Ca Sm Sm Sm Sm Sm P Po P Po Po P Po Ca Sm Sm Sm Sm Sm P Po P Po Po P Po Sm Sm Sm Sm Sm Sm, ×1, 27.74, +19.0
P Po P P Po P Po Ca Sm Sm Sm Sm Sm P Po P Po Po P Po Ca Sm Sm Sm Sm Sm Po Po P Po Po P Po Ca Sm Sm Sm Sm Sm P Po P Po Po P Po Ca Sm Sm Sm Sm Sm, ×1, 27.78, +16.2
Po Po P Po Po P Po Ca Sm Sm Sm Sm Sm P P P Po Po P Po Ca Sm Sm Sm Sm Sm P P P Po Po Po Po Ca Sm Sm Sm Sm Sm P Po P Po Po P Po Ca Sm Sm Sm Sm Sm, ×1, 27.88, +29.7
P Po P Po Po Po Po Ca Sm Sm Sm Sm Sm P Po P Po Po P Po Ca Sm Sm Sm Sm Sm P P P Po Po P Po Ca Sm Sm Sm Sm Sm P Po P Po Po P Po Ca Sm Sm Sm Sm Sm, ×1, 27.84, +26.8
Po Po P Po Po P Po Ca Sm Sm Sm Sm Sm P Po P Po Po P Po Ca Sm Sm Sm Sm Sm P P P Po Po P Po Ca Sm Sm Sm Sm Sm P Po P Po Po P Po Ca Sm Sm Sm Sm Sm, ×1, 27.72, +10.6
P Po P Po Po P Po Ca Sm Sm Sm Sm Sm P Po P Po Po P Po Sm Sm Ca Sm Sm Sm P Po P Po Po P Po Ca Sm Sm Sm Sm Sm P Po P Po Po P Po Ca Sm Sm Sm Sm Sm, ×1, 27.76, +23.9
P Po P Po Po P Po Ca Sm Sm Sm Sm Sm P Po P Po Po Po Po Ca Sm Sm Sm Sm Sm P Po P Po Po P Po Ca Sm Sm Sm Sm Sm P Po P P Po P Po Ca Sm Sm Sm Sm Sm, ×1, 27.96, +30.6
Po P P P Po P Po Ca Sm Sm Sm Sm Sm P Po P Po Po P Po Ca Sm Sm Sm Sm Sm Po Po P Po Po P Po Ca Sm Sm Sm Sm Sm P Po P Po Po P Po Ca Sm Sm Sm Sm Sm, ×1, 27.86, +22.6
P Po P Po Po P Po Ca Sm Sm Sm Sm Sm P Po P Po Po P Po Ca Sm Sm Sm Sm Sm P P P Po Po Po Po Ca Sm Sm Sm Sm Sm Po P P Po Po P Po Ca Sm Sm Sm Sm Sm, ×1, 27.94, +30.1
P Po P Po Po P Po Ca Sm Sm Sm Sm Sm P Po P Po Po P Po Ca Sm Sm Sm Sm Sm Po Po P Po Po P Po Ca Sm Sm Sm Sm Sm P P P Po Po P Po Ca Sm Sm Sm Sm Sm, ×1, 27.79, +12.3
P Po Po Po Po Po Po Ca Sm Sm Sm Sm Sm P Po P Po Po P P Ca Sm Sm Sm Sm Sm P P P Po Po P Po Ca Sm Sm Sm Sm Sm P Po P Po Po P Po Ca Sm Sm Sm Sm Sm, ×1, 27.88, +32.0
P Po P Po Po P Po Ca Sm Sm Sm Sm Sm Po P P Po Po P Po Ca Sm Sm Sm Sm Sm P Po P Po Po P Po Ca Sm Sm Sm Sm Sm P Po P Po Po P Po Ca Sm Sm Sm Sm Sm, ×1, 27.84, +14.6
P Po P Po Po P Po Ca Sm Sm Sm Sm Sm P Po Po Po Po P Po Ca Sm Sm Sm Sm Sm P Po P Po Po P Po Sm Sm Sm Sm Ca Sm P P P Po Po P Po Ca Sm Sm Sm Sm Sm, ×1, 27.72, +27.3
Po Po P P Po P Po Ca Sm Sm Sm Sm Sm P Po P Po Po P Po Ca Sm Sm Sm Sm Sm P P Po Po Po P Po Ca Sm Sm Sm Sm Sm P Po P Po Po P Po Ca Sm Sm Sm Sm Sm, ×1, 27.80, +24.6
P P P Po Po P Po Ca Sm Sm Sm Sm Sm Po Po P Po Po P Po Sm Sm Sm Sm Ca Sm P Po P Po Po P Po Ca Sm Sm Sm Sm Sm P Po P Po Po P Po Ca Sm Sm Sm Sm Sm, ×1, 27.81, +23.4
P Po P Po Po P Po Ca Sm Sm Sm Sm Sm P Po P Po Po P Po Sm Sm Sm Sm Sm Sm P Po P Po Po P Po Ca Sm Ca Sm Sm Sm P Po P Po Po P Po Ca Sm Sm Sm Sm Sm, ×1, 27.70, +24.3
P Po P Po Po P Po Sm Sm Sm Sm Sm Sm P Po P Po Po P Po Ca Sm Sm Ca Sm Sm P Po P Po Po P Po Ca Sm Sm Sm Sm Sm P Po P Po Po P Po Ca Sm Sm Sm Sm Sm, ×1, 27.70, +20.8
P Po P Po Po P Po Ca Sm Sm Sm Sm Sm P Po P Po Po Po Po Ca Sm Sm Sm Sm Sm P P P Po Po P Po Ca Sm Sm Sm Sm Sm Po P P Po Po P Po Ca Sm Sm Sm Sm Sm, ×1, 27.93, +26.8
P Po P Po Po P Po Ca Sm Sm Sm Sm Sm Po P P Po Po P Po Ca Sm Sm Sm Sm Sm P Po P Po Po Po Po Ca Sm Sm Sm Sm Sm P P P Po Po P Po Ca Sm Sm Sm Sm Sm, ×1, 28.00, +32.2
Po P P Po Po P Po Ca Sm Sm Sm Sm Ca P Po P Po Po P Po Ca Sm Sm Sm Sm Sm P Po P Po Po P Po Ca Sm Sm Sm Sm Sm P Po P Po Po P Po Sm Sm Sm Sm Sm Sm, ×1, 27.89, +27.9
Po P P Po Po P Po Ca Sm Sm Sm Sm Sm P Po P Po Po Po Po Ca Sm Sm Sm Sm Sm P P P Po Po P Po Sm Sm Sm Ca Sm Sm P Po P Po Po P Po Ca Sm Sm Sm Sm Sm, ×1, 27.84, +28.0
P P P Po Po P Po Ca Sm Sm Sm Sm Sm P Po P Po Po Po Po Ca Sm Sm Sm Sm Sm P Po P Po Po P Po Ca Sm Sm Sm Sm Sm P Po P Po Po P Po Ca Sm Sm Sm Sm Sm, ×1, 27.89, +20.4
P Po P Po Po P Po Ca Sm Sm Sm Sm Sm P Po P Po P Po Po Ca Sm Sm Sm Sm Sm P Po P Po Po P Po Ca Sm Sm Sm Sm Sm P Po P Po Po P Po Ca Sm Sm Sm Sm Sm, ×1, 27.98, +30.3
P Po P Po Po P Po Ca Sm Sm Sm Sm Sm P Po P Po Po P P Ca Sm Sm Sm Sm Sm P Po P Po Po P Po Ca Sm Sm Sm Sm Sm Po Po P Po Po P Po Ca Sm Sm Sm Sm Sm, ×1, 27.99, +22.1
P P P Po Po P Po Ca Sm Sm Sm Sm Sm P Po P Po Po Po Po Ca Sm Sm Sm Sm Sm P Po P Po Po Po Po Ca Sm Sm Sm Sm Sm P P P Po Po P Po Ca Sm Sm Sm Sm Sm, ×1, 27.91, +32.2
P Po P Po Po P Po Ca Sm Sm Sm Sm Sm P Po P Po Po P Po Ca Sm Sm Sm Sm Sm P Po P Po Po P Po Ca Sm Sm Sm Sm Ca P Po P Po Po P Po Sm Sm Sm Sm Sm Sm, ×1, 27.72, +27.3
Po Po P Po Po P Po Ca Sm Sm Sm Sm Sm P P P Po Po P Po Ca Sm Sm Sm Sm Sm P Po P Po Po Po Po Ca Sm Sm Sm Sm Sm P P P Po Po P Po Ca Sm Sm Sm Sm Sm, ×1, 27.93, +30.0
P Po P Po Po P P Ca Sm Sm Sm Sm Sm P Po P Po Po P Po Ca Sm Sm Sm Sm Sm P Po P Po Po Po Po Ca Sm Sm Sm Sm Sm P Po P Po Po P Po Ca Sm Sm Sm Sm Sm, ×1, 27.85, +26.3
P Po P P Po P Po Ca Sm Sm Sm Sm Sm P Po P Po Po P Po Ca Sm Sm Sm Sm Sm P Po P Po Po P Po Ca Sm Sm Sm Sm Sm Po Po P Po Po P Po Ca Sm Sm Sm Sm Sm, ×1, 27.90, +16.1
Po Po P Po Po P Po Ca Sm Sm Sm Sm Sm P P P Po Po P Po Ca Sm Sm Sm Sm Sm P Po P Po Po P Po Ca Sm Sm Sm Sm Sm P Po P Po Po P Po Ca Sm Sm Sm Sm Sm, ×1, 27.79, +12.6
Po P P Po Po P Po Ca Sm Sm Sm Sm Sm P Po P Po Po P Po Ca Sm Sm Sm Sm Sm P Po P Po Po P Po Ca Sm Sm Sm Sm Sm Po P P Po Po P Po Ca Sm Sm Sm Sm Sm, ×1, 27.88, +25.0
P Po P Po Po P Po Ca Sm Sm Sm Sm Sm P P P Po Po P Po Ca Sm Sm Sm Sm Sm P Po P Po Po P Po Ca Sm Sm Sm Sm Sm Po Po P Po Po P Po Ca Sm Sm Sm Sm Sm, ×1, 27.86, +14.9
P Po P Po Po P Po Sm Sm Sm Sm Sm Sm Po Po P Po Po P Po Ca Sm Sm Sm Sm Sm P P P Po Po P Po Ca Sm Sm Ca Sm Sm P Po P Po Po P Po Ca Sm Sm Sm Sm Sm, ×1, 27.81, +29.0
Po Po P P Po P Po Ca Sm Sm Sm Sm Sm P Po P Po Po P Po Ca Sm Sm Sm Sm Sm P Po P Po Po P Po Ca Sm Sm Sm Sm Sm P Po P Po Po P Po Ca Sm Sm Sm Sm Sm, ×1, 27.79, +16.2
P Po P Po Po P Po Ca Sm Sm Ca Sm Sm P Po P Po Po P Po Sm Sm Sm Sm Sm Sm P Po P Po Po P Po Ca Sm Sm Sm Sm Sm P Po P Po Po P Po Ca Sm Sm Sm Sm Sm, ×1, 27.75, +19.2
P Po P Po Po P Po Ca Sm Sm Sm Sm Sm P Po P Po Po Po Po Ca Sm Sm Sm Sm Sm P Po P Po Po Po P Ca Sm Sm Sm Sm Sm P P P Po Po P Po Ca Sm Sm Sm Sm Sm, ×1, 27.80, +29.1
P Po P Po Po Po Po Ca Sm Sm Sm Sm Sm P Po P Po Po P Po Ca Sm Sm Sm Sm Sm P Po P Po Po P Po Ca Sm Sm Sm Sm Sm P P P Po Po P Po Ca Sm Sm Sm Sm Sm, ×1, 27.88, +25.2
P Po P Po Po P Po Ca Sm Sm Sm Sm Sm P Po P Po Po P Po Ca Sm Sm Sm Sm Sm P Po P Po Po P Po Ca Sm Sm Sm Sm Sm Po P P Po Po P Po Ca Sm Sm Sm Sm Sm, ×1, 27.85, +14.8
P Po P Po Po P Po Ca Sm Sm Sm Sm Sm P Po P Po Po P Po Ca Sm Sm Sm Sm Sm Po Po P Po P P Po Ca Sm Sm Sm Sm Sm P Po P Po Po P Po Ca Sm Sm Sm Sm Sm, ×1, 27.74, +20.3
P Po P Po Po P Po Ca Sm Sm Sm Sm Sm P Po P Po Po P Po Ca Sm Sm Sm Sm Sm Po P P Po Po P Po Ca Sm Sm Sm Sm Sm P Po P Po Po P Po Ca Sm Sm Sm Sm Sm, ×1, 27.73, +10.4
P Po P Po Po P Po Ca Sm Sm Sm Sm Sm P Po P Po Po P Po Ca Sm Sm Sm Sm Sm P Po P Po Po P Po Sm Sm Sm Sm Sm Ca P Po P Po Po P Po Ca Sm Sm Sm Sm Sm, ×1, 27.70, +29.0
P Po P Po Po P Po Ca Sm Sm Sm Sm Sm P P P Po Po P Po Ca Sm Sm Sm Sm Sm P Po Po Po Po P Po Ca Sm Sm Sm Sm Sm Po P P Po Po P Po Ca Sm Sm Sm Sm Sm, ×1, 27.89, +31.1
P Po P Po Po P P Ca Sm Sm Sm Sm Sm P Po Po Po Po P Po Ca Sm Sm Sm Sm Sm P Po P Po Po P Po Ca Sm Sm Sm Sm Sm P Po P Po Po P Po Ca Sm Sm Sm Sm Sm, ×1, 27.80, +21.7
P Po P Po Po P Po Ca Sm Sm Sm Sm Sm P Po P Po Po P Po Sm Sm Sm Sm Sm Sm P Po P Po Po P Po Ca Sm Sm Sm Ca Sm P Po P Po Po P Po Ca Sm Sm Sm Sm Sm, ×1, 27.74, +19.1

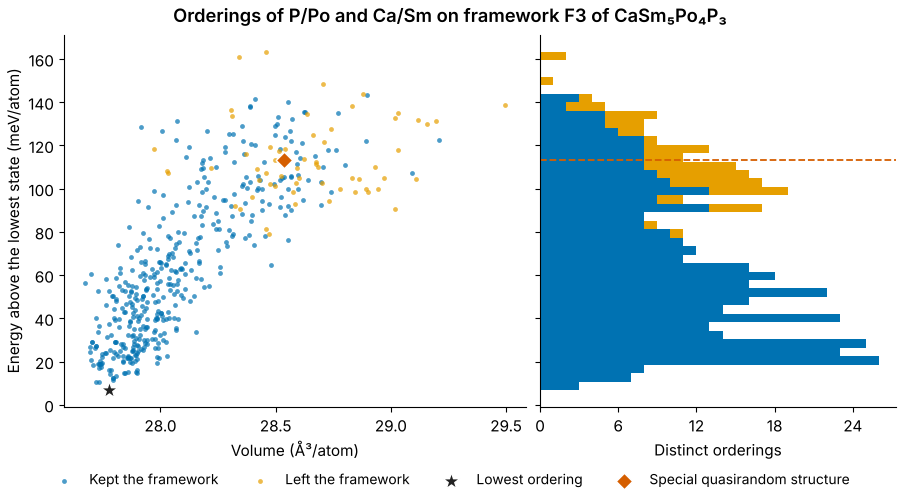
A sample of 471 orderings of P/Po and Ca/Sm in the 52-atom cell of framework F3, weighted towards low energies, lies from +6.9 to +163.4 meV/atom once relaxed. The special quasirandom structure lies at +113.5. In 60 the atoms left the framework.
